# The melt: density, structure, diffusion and viscosity: Eu3LuMg, polymorph F3

Eu3LuMg is treated as an alloy, with no charges.

Classical molecular dynamics of the melt in a learned interatomic potential, with diffusion from mean squared displacements and viscosity from the Green–Kubo relation. A melt has no memory of a polymorph, so this holds for the composition. The box holds 270 atoms for 82 ps, so the melt cannot part into two liquids or lose a gas as a real one might, and diffusion in so small a box is somewhat too slow. The nuclei are classical, and the potential has no explicit electrons.

A box of 270 atoms was melted at 1791 K and drawn out into a cube. Copies were run at 1.05, 1.2 and 1.35 times 1170 K, a working value that was set from the runs on polymorph F3 and is not a melting point. Each settled for 12 ps and was measured for 20 ps at zero pressure, and then ran for 50 ps at its mean volume with a weak thermostat. The time step was 3 fs.

A run is left out if it swelled to over 2.5 times the volume of the crystal at rest, as when something boils off, or if its volume drifted steadily by over 6% from the first three tenths of the measured stretch to the last three. So is any run hotter than one that swelled.

| T (K) | Volume over the crystal's | Drift (%) | Kept |
| --- | --- | --- | --- |
| 1230 | 1.09 ± 0.01 | -0.9 | yes |
| 1400 | 1.10 ± 0.01 | -0.7 | yes |
| 1580 | 1.12 ± 0.01 | -1.4 | yes |

## Density and heat capacity

The enthalpy is measured from the crystal at rest, whose volume is 37.12 Å³ per atom. Errors are from five blocks, and are doubled, since a melt's blocks are correlated. The density is 1.66054 × 131.033/V, where 131.033 is the mean atomic mass.

| T set (K) | T found (K) | Enthalpy (meV/atom) | V (Å³/atom) | Density (g/cm³) |
| --- | --- | --- | --- | --- |
| 1230 | 1234 | 463.6 ± 12.4 | 40.58 ± 0.19 | 5.362 ± 0.025 |
| 1400 | 1368 | 506.5 ± 6.1 | 40.92 ± 0.24 | 5.317 ± 0.031 |
| 1580 | 1556 | 575.5 ± 5.4 | 41.56 ± 0.31 | 5.236 ± 0.039 |

A melt that is still settling, or boiling, shows a drift. These are successive tenths of each measured stretch, as the enthalpy and V.

| Tenth | 1230 K | 1400 K | 1580 K |
| --- | --- | --- | --- |
| 1 | 444.9, 40.65 | 505.5, 41.08 | 571.4, 41.79 |
| 2 | 460.2, 40.68 | 495.4, 40.86 | 574.8, 41.70 |
| 3 | 465.9, 40.62 | 506.7, 40.88 | 586.0, 41.89 |
| 4 | 479.4, 40.64 | 511.5, 41.46 | 568.5, 41.53 |
| 5 | 475.8, 40.71 | 514.9, 41.28 | 593.2, 41.92 |
| 6 | 467.0, 40.91 | 511.7, 40.97 | 573.8, 41.96 |
| 7 | 480.3, 40.70 | 504.2, 40.71 | 580.9, 41.19 |
| 8 | 472.7, 40.41 | 518.8, 40.92 | 572.7, 41.10 |
| 9 | 453.0, 40.35 | 509.2, 40.35 | 567.6, 41.08 |
| 10 | 437.3, 40.13 | 486.9, 40.69 | 566.6, 41.40 |

A straight line's slope is Σ (T − T̄) y / Σ (T − T̄)², with the temperatures found, and its error is from the points' errors or their scatter, whichever is larger. With y = ln V the expansion is 3.89/52328 = 74 ± 28 × 10⁻⁶/K, and with y the enthalpy the heat capacity is 18250/52328 = 0.3488 meV/K per atom, or 4.05 ± 0.47 k.

## Structure

g(r) is the density of one element's atoms at a distance r from another's, over their mean density. It was gathered in steps of 0.05 Å, and is printed in steps of 0.1 Å from the first that isn't empty.

At 1230 K:

| r (Å) | Mg–Mg | Mg–Eu | Mg–Lu | Eu–Eu | Eu–Lu | Lu–Lu |
| --- | --- | --- | --- | --- | --- | --- |
| 2.35 | 0.01 | 0 | 0 | 0 | 0 | 0 |
| 2.45 | 0.04 | 0 | 0 | 0 | 0 | 0 |
| 2.55 | 0.19 | 0 | 0.01 | 0 | 0 | 0 |
| 2.65 | 0.46 | 0.01 | 0.07 | 0 | 0 | 0.01 |
| 2.75 | 0.98 | 0.03 | 0.25 | 0 | 0.01 | 0.07 |
| 2.85 | 1.46 | 0.16 | 0.73 | 0.01 | 0.02 | 0.51 |
| 2.95 | 1.73 | 0.45 | 1.44 | 0.03 | 0.08 | 1.52 |
| 3.05 | 2.23 | 0.91 | 2.21 | 0.09 | 0.23 | 3.22 |
| 3.15 | 2.11 | 1.57 | 2.66 | 0.25 | 0.50 | 5.48 |
| 3.25 | 1.89 | 2.11 | 2.81 | 0.48 | 0.92 | 7.21 |
| 3.35 | 1.60 | 2.57 | 2.74 | 0.84 | 1.35 | 8.17 |
| 3.45 | 1.53 | 2.77 | 2.42 | 1.25 | 1.66 | 7.60 |
| 3.55 | 1.21 | 2.75 | 2.09 | 1.73 | 1.87 | 7.12 |
| 3.65 | 0.99 | 2.51 | 1.61 | 2.11 | 1.91 | 5.39 |
| 3.75 | 0.81 | 2.17 | 1.31 | 2.32 | 1.86 | 4.34 |
| 3.85 | 0.81 | 1.92 | 1.12 | 2.46 | 1.65 | 3.07 |
| 3.95 | 0.69 | 1.62 | 0.83 | 2.42 | 1.43 | 2.30 |
| 4.05 | 0.61 | 1.33 | 0.79 | 2.28 | 1.22 | 1.91 |
| 4.15 | 0.61 | 1.15 | 0.58 | 2.03 | 1.02 | 1.45 |
| 4.25 | 0.49 | 0.98 | 0.56 | 1.83 | 0.86 | 1.26 |
| 4.35 | 0.49 | 0.84 | 0.51 | 1.58 | 0.70 | 0.98 |
| 4.45 | 0.53 | 0.75 | 0.47 | 1.33 | 0.59 | 0.95 |
| 4.55 | 0.52 | 0.69 | 0.47 | 1.13 | 0.54 | 0.78 |
| 4.65 | 0.57 | 0.57 | 0.46 | 0.96 | 0.50 | 0.84 |
| 4.75 | 0.60 | 0.60 | 0.42 | 0.84 | 0.45 | 0.78 |
| 4.85 | 0.60 | 0.57 | 0.49 | 0.78 | 0.45 | 0.81 |
| 4.95 | 0.68 | 0.54 | 0.51 | 0.68 | 0.42 | 0.86 |
| 5.05 | 0.67 | 0.57 | 0.60 | 0.62 | 0.45 | 0.96 |
| 5.15 | 0.75 | 0.56 | 0.63 | 0.59 | 0.47 | 1.11 |
| 5.25 | 0.85 | 0.60 | 0.71 | 0.57 | 0.47 | 1.13 |
| 5.35 | 0.98 | 0.64 | 0.79 | 0.57 | 0.52 | 1.27 |
| 5.45 | 0.98 | 0.68 | 0.94 | 0.59 | 0.58 | 1.36 |
| 5.55 | 1.13 | 0.72 | 1.05 | 0.62 | 0.63 | 1.46 |
| 5.65 | 1.08 | 0.78 | 1.14 | 0.65 | 0.69 | 1.69 |
| 5.75 | 1.13 | 0.88 | 1.14 | 0.66 | 0.78 | 1.85 |
| 5.85 | 1.15 | 0.97 | 1.20 | 0.72 | 0.84 | 1.92 |
| 5.95 | 1.14 | 1.02 | 1.29 | 0.79 | 0.91 | 1.95 |

At 1400 K:

| r (Å) | Mg–Mg | Mg–Eu | Mg–Lu | Eu–Eu | Eu–Lu | Lu–Lu |
| --- | --- | --- | --- | --- | --- | --- |
| 2.35 | 0.01 | 0 | 0 | 0 | 0 | 0 |
| 2.45 | 0.05 | 0 | 0 | 0 | 0 | 0 |
| 2.55 | 0.29 | 0 | 0 | 0 | 0 | 0.01 |
| 2.65 | 0.61 | 0.02 | 0.11 | 0 | 0 | 0.05 |
| 2.75 | 1.10 | 0.06 | 0.32 | 0.01 | 0.01 | 0.18 |
| 2.85 | 1.86 | 0.21 | 0.75 | 0.02 | 0.05 | 0.54 |
| 2.95 | 2.14 | 0.50 | 1.44 | 0.05 | 0.11 | 1.35 |
| 3.05 | 2.27 | 1.01 | 2.23 | 0.14 | 0.32 | 2.93 |
| 3.15 | 2.13 | 1.61 | 2.56 | 0.31 | 0.62 | 4.68 |
| 3.25 | 1.77 | 2.10 | 2.57 | 0.56 | 1.09 | 6.23 |
| 3.35 | 1.58 | 2.41 | 2.63 | 0.91 | 1.48 | 6.53 |
| 3.45 | 1.47 | 2.66 | 2.35 | 1.29 | 1.80 | 6.33 |
| 3.55 | 1.30 | 2.58 | 1.92 | 1.71 | 2.03 | 5.84 |
| 3.65 | 1.05 | 2.33 | 1.52 | 1.98 | 2.06 | 4.68 |
| 3.75 | 0.91 | 2.02 | 1.29 | 2.26 | 2.01 | 3.70 |
| 3.85 | 0.78 | 1.88 | 0.98 | 2.36 | 1.80 | 2.91 |
| 3.95 | 0.76 | 1.60 | 0.91 | 2.25 | 1.52 | 2.13 |
| 4.05 | 0.61 | 1.39 | 0.76 | 2.13 | 1.31 | 1.79 |
| 4.15 | 0.58 | 1.16 | 0.63 | 1.95 | 1.12 | 1.40 |
| 4.25 | 0.56 | 1.01 | 0.58 | 1.72 | 0.95 | 1.08 |
| 4.35 | 0.55 | 0.89 | 0.52 | 1.50 | 0.82 | 0.92 |
| 4.45 | 0.55 | 0.75 | 0.50 | 1.28 | 0.71 | 0.75 |
| 4.55 | 0.64 | 0.71 | 0.49 | 1.14 | 0.60 | 0.87 |
| 4.65 | 0.52 | 0.66 | 0.49 | 0.99 | 0.55 | 0.75 |
| 4.75 | 0.58 | 0.61 | 0.47 | 0.85 | 0.53 | 0.66 |
| 4.85 | 0.68 | 0.61 | 0.48 | 0.77 | 0.50 | 0.75 |
| 4.95 | 0.67 | 0.60 | 0.50 | 0.72 | 0.50 | 0.75 |
| 5.05 | 0.79 | 0.59 | 0.59 | 0.64 | 0.49 | 0.85 |
| 5.15 | 0.81 | 0.59 | 0.64 | 0.61 | 0.50 | 0.89 |
| 5.25 | 0.87 | 0.63 | 0.68 | 0.59 | 0.51 | 0.98 |
| 5.35 | 0.90 | 0.67 | 0.84 | 0.60 | 0.58 | 0.99 |
| 5.45 | 0.93 | 0.72 | 0.91 | 0.61 | 0.62 | 1.11 |
| 5.55 | 1.04 | 0.74 | 0.99 | 0.62 | 0.66 | 1.25 |
| 5.65 | 1.11 | 0.84 | 1.03 | 0.65 | 0.75 | 1.24 |
| 5.75 | 1.14 | 0.90 | 1.12 | 0.69 | 0.79 | 1.51 |
| 5.85 | 1.22 | 0.94 | 1.16 | 0.74 | 0.88 | 1.59 |
| 5.95 | 1.18 | 0.99 | 1.18 | 0.80 | 0.96 | 1.62 |

At 1580 K:

| r (Å) | Mg–Mg | Mg–Eu | Mg–Lu | Eu–Eu | Eu–Lu | Lu–Lu |
| --- | --- | --- | --- | --- | --- | --- |
| 2.35 | 0.03 | 0 | 0 | 0 | 0 | 0 |
| 2.45 | 0.09 | 0 | 0 | 0 | 0 | 0 |
| 2.55 | 0.30 | 0.01 | 0.02 | 0 | 0 | 0.01 |
| 2.65 | 0.80 | 0.02 | 0.14 | 0 | 0.01 | 0.03 |
| 2.75 | 1.19 | 0.10 | 0.38 | 0.01 | 0.02 | 0.18 |
| 2.85 | 1.52 | 0.27 | 0.97 | 0.03 | 0.07 | 0.56 |
| 2.95 | 2.01 | 0.64 | 1.64 | 0.08 | 0.17 | 1.46 |
| 3.05 | 2.26 | 1.04 | 2.27 | 0.19 | 0.41 | 2.79 |
| 3.15 | 2.01 | 1.59 | 2.55 | 0.37 | 0.72 | 3.86 |
| 3.25 | 2.00 | 2.04 | 2.60 | 0.64 | 1.17 | 5.13 |
| 3.35 | 1.74 | 2.32 | 2.48 | 0.99 | 1.60 | 5.26 |
| 3.45 | 1.45 | 2.43 | 2.18 | 1.32 | 1.90 | 5.16 |
| 3.55 | 1.21 | 2.35 | 1.85 | 1.68 | 2.12 | 4.51 |
| 3.65 | 1.16 | 2.25 | 1.53 | 1.94 | 2.13 | 3.63 |
| 3.75 | 0.97 | 2.06 | 1.30 | 2.08 | 2.01 | 3.10 |
| 3.85 | 0.82 | 1.78 | 1.09 | 2.21 | 1.89 | 2.41 |
| 3.95 | 0.70 | 1.56 | 1.04 | 2.07 | 1.68 | 2.02 |
| 4.05 | 0.78 | 1.36 | 0.80 | 2.01 | 1.40 | 1.55 |
| 4.15 | 0.63 | 1.18 | 0.73 | 1.84 | 1.21 | 1.13 |
| 4.25 | 0.61 | 1.02 | 0.57 | 1.63 | 1.08 | 1.06 |
| 4.35 | 0.58 | 0.88 | 0.57 | 1.44 | 0.90 | 0.87 |
| 4.45 | 0.65 | 0.80 | 0.51 | 1.27 | 0.80 | 0.75 |
| 4.55 | 0.59 | 0.73 | 0.50 | 1.11 | 0.67 | 0.70 |
| 4.65 | 0.59 | 0.68 | 0.45 | 0.99 | 0.65 | 0.65 |
| 4.75 | 0.63 | 0.66 | 0.49 | 0.87 | 0.59 | 0.64 |
| 4.85 | 0.68 | 0.64 | 0.53 | 0.82 | 0.56 | 0.66 |
| 4.95 | 0.67 | 0.62 | 0.61 | 0.74 | 0.56 | 0.61 |
| 5.05 | 0.72 | 0.63 | 0.65 | 0.68 | 0.57 | 0.70 |
| 5.15 | 0.81 | 0.61 | 0.68 | 0.65 | 0.57 | 0.71 |
| 5.25 | 0.81 | 0.66 | 0.76 | 0.64 | 0.56 | 0.81 |
| 5.35 | 0.89 | 0.70 | 0.77 | 0.64 | 0.61 | 0.91 |
| 5.45 | 0.91 | 0.73 | 0.92 | 0.65 | 0.64 | 0.98 |
| 5.55 | 1.02 | 0.77 | 0.93 | 0.66 | 0.69 | 1.08 |
| 5.65 | 1.02 | 0.86 | 1.03 | 0.67 | 0.74 | 1.17 |
| 5.75 | 1.09 | 0.91 | 1.08 | 0.71 | 0.81 | 1.23 |
| 5.85 | 1.06 | 0.94 | 1.12 | 0.75 | 0.90 | 1.40 |
| 5.95 | 1.15 | 1.00 | 1.20 | 0.81 | 0.95 | 1.38 |

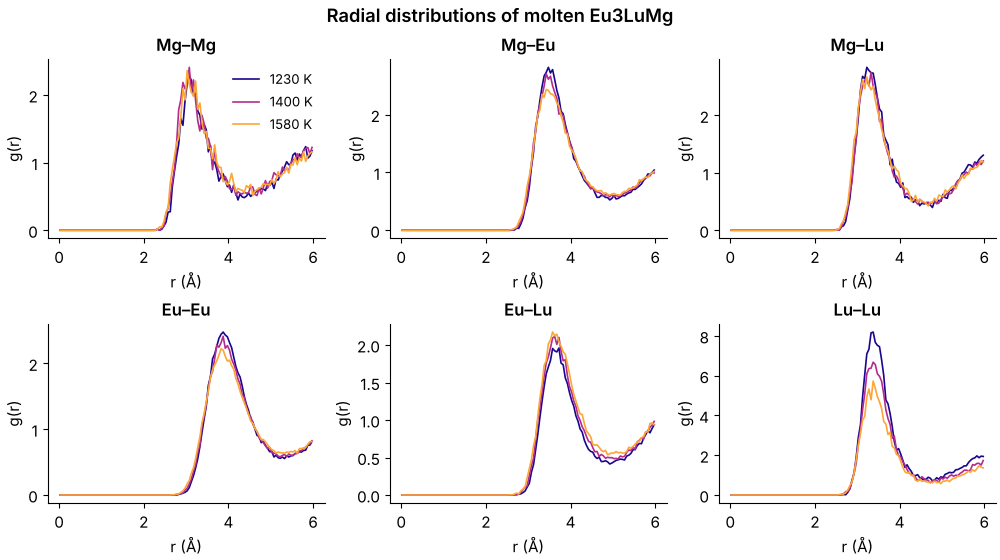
The radial distribution of each pair of elements in molten Eu3LuMg, at 1230, 1400 and 1580 K.

The number of neighbours is the integral of 4πr²ρ g(r) out to the minimum after the first peak, on the finer steps. A peak under 0.8 doesn't count, and a pair is left out unless g(r), smoothed, then falls to under 1 and under 0.6 of the peak within the range gathered.

| T (K) | Pair | Peak (Å) | Height | Minimum (Å) | Of the second round the first | Of the first round the second |
| --- | --- | --- | --- | --- | --- | --- |
| 1230 | Mg–Mg | 3.08 | 2.3 | 4.35 | 1.45 | 1.45 |
| 1400 | Mg–Mg | 3.08 | 2.4 | 4.30 | 1.48 | 1.48 |
| 1580 | Mg–Mg | 3.03 | 2.4 | 4.65 | 1.76 | 1.76 |
| 1230 | Mg–Eu | 3.48 | 2.8 | 4.95 | 7.73 | 2.58 |
| 1400 | Mg–Eu | 3.43 | 2.7 | 5.15 | 8.20 | 2.73 |
| 1580 | Mg–Eu | 3.43 | 2.4 | 5.15 | 8.03 | 2.68 |
| 1230 | Mg–Lu | 3.23 | 2.8 | 4.75 | 2.04 | 2.04 |
| 1400 | Mg–Lu | 3.33 | 2.7 | 4.70 | 1.95 | 1.95 |
| 1580 | Mg–Lu | 3.23 | 2.7 | 4.70 | 1.97 | 1.97 |
| 1230 | Eu–Eu | 3.88 | 2.5 | 5.30 | 9.23 | 9.23 |
| 1400 | Eu–Eu | 3.88 | 2.4 | 5.25 | 8.84 | 8.84 |
| 1580 | Eu–Eu | 3.83 | 2.2 | 5.35 | 8.91 | 8.91 |
| 1230 | Eu–Lu | 3.73 | 2.0 | 4.95 | 1.86 | 5.58 |
| 1400 | Eu–Lu | 3.62 | 2.1 | 5.05 | 2.12 | 6.37 |
| 1580 | Eu–Lu | 3.58 | 2.2 | 4.95 | 2.19 | 6.56 |
| 1230 | Lu–Lu | 3.38 | 8.2 | 4.85 | 5.21 | 5.21 |
| 1400 | Lu–Lu | 3.38 | 6.7 | 4.75 | 4.40 | 4.40 |
| 1580 | Lu–Lu | 3.38 | 5.7 | 5.00 | 3.89 | 3.89 |

## Diffusion

The mean squared displacement of Mg, in Å²:

| Time (ps) | 1230 K | 1400 K | 1580 K |
| --- | --- | --- | --- |
| 0.1 | 0.68 | 0.75 | 0.89 |
| 0.2 | 0.89 | 1.03 | 1.31 |
| 0.3 | 1.16 | 1.37 | 1.75 |
| 0.4 | 1.45 | 1.73 | 2.24 |
| 0.7 | 2.17 | 2.66 | 3.56 |
| 1.2 | 3.29 | 4.14 | 5.72 |
| 1.9 | 4.78 | 6.19 | 8.58 |
| 3.1 | 7.30 | 9.75 | 13.29 |
| 5.0 | 10.97 | 15.03 | 21.07 |
| 7.5 | 15.73 | 22.32 | 31.16 |
| 10.0 | 20.65 | 29.64 | 40.54 |
| 12.5 | 24.59 | 37.32 | 49.68 |
| 15.0 | 28.67 | 45.54 | 58.92 |
| 17.5 | 33.24 | 53.51 | 67.16 |
| 20.0 | 38.11 | 61.07 | 76.10 |

The mean squared displacement of Eu, in Å²:

| Time (ps) | 1230 K | 1400 K | 1580 K |
| --- | --- | --- | --- |
| 0.1 | 0.18 | 0.20 | 0.23 |
| 0.2 | 0.56 | 0.61 | 0.72 |
| 0.3 | 0.89 | 0.99 | 1.18 |
| 0.4 | 1.13 | 1.26 | 1.53 |
| 0.7 | 1.67 | 1.94 | 2.47 |
| 1.2 | 2.51 | 3.01 | 3.99 |
| 1.9 | 3.63 | 4.47 | 6.08 |
| 3.1 | 5.56 | 7.01 | 9.60 |
| 5.0 | 8.49 | 11.24 | 15.34 |
| 7.5 | 12.20 | 17.07 | 23.27 |
| 10.0 | 15.78 | 22.64 | 30.71 |
| 12.5 | 19.32 | 28.03 | 38.11 |
| 15.0 | 22.96 | 33.82 | 46.14 |
| 17.5 | 26.70 | 39.22 | 53.79 |
| 20.0 | 30.10 | 45.02 | 61.41 |

The mean squared displacement of Lu, in Å²:

| Time (ps) | 1230 K | 1400 K | 1580 K |
| --- | --- | --- | --- |
| 0.1 | 0.15 | 0.17 | 0.19 |
| 0.2 | 0.43 | 0.49 | 0.57 |
| 0.3 | 0.63 | 0.74 | 0.90 |
| 0.4 | 0.78 | 0.94 | 1.17 |
| 0.7 | 1.19 | 1.51 | 1.95 |
| 1.2 | 1.80 | 2.38 | 3.19 |
| 1.9 | 2.64 | 3.56 | 4.89 |
| 3.1 | 4.03 | 5.61 | 7.78 |
| 5.0 | 6.19 | 8.83 | 12.22 |
| 7.5 | 9.17 | 13.14 | 18.25 |
| 10.0 | 11.99 | 17.40 | 23.75 |
| 12.5 | 14.87 | 21.77 | 29.27 |
| 15.0 | 17.78 | 26.54 | 34.42 |
| 17.5 | 20.73 | 31.29 | 39.27 |
| 20.0 | 23.56 | 36.76 | 44.02 |

D is a sixth of the slope between a tenth and four tenths of the run, with an error from resampling the atoms. The table has it in 10⁻⁵ cm²/s, which is a tenth of an Å²/ps.

| Element | 1230 K | 1400 K | 1580 K |
| --- | --- | --- | --- |
| Mg | 2.96 ± 0.29 | 5.14 ± 0.39 | 6.07 ± 0.47 |
| Eu | 2.40 ± 0.12 | 3.72 ± 0.16 | 5.10 ± 0.25 |
| Lu | 1.92 ± 0.15 | 3.07 ± 0.27 | 3.52 ± 0.31 |

## Viscosity

The viscosity is V/kT times the integral of a shear stress's correlation with itself. Five independent shear stresses were followed, each in two halves of the run, and the error is the standard error of those ten. The table has the integral in mPa s against its upper limit.

| Limit (ps) | 1230 K | 1400 K | 1580 K |
| --- | --- | --- | --- |
| 0.2 | 1.51 ± 0.08 | 1.24 ± 0.07 | 1.33 ± 0.07 |
| 0.4 | 2.10 ± 0.16 | 1.63 ± 0.13 | 1.80 ± 0.14 |
| 0.6 | 2.55 ± 0.23 | 1.86 ± 0.18 | 2.02 ± 0.17 |
| 0.8 | 2.90 ± 0.27 | 1.96 ± 0.22 | 2.02 ± 0.19 |
| 1.0 | 3.20 ± 0.32 | 2.03 ± 0.23 | 1.89 ± 0.18 |
| 1.2 | 3.42 ± 0.37 | 2.04 ± 0.23 | 1.78 ± 0.19 |
| 1.4 | 3.48 ± 0.43 | 2.00 ± 0.24 | 1.72 ± 0.19 |
| 1.6 | 3.48 ± 0.48 | 1.98 ± 0.22 | 1.71 ± 0.20 |
| 1.8 | 3.48 ± 0.51 | 1.98 ± 0.21 | 1.76 ± 0.24 |
| 2.0 | 3.53 ± 0.54 | 1.99 ± 0.24 | 1.84 ± 0.28 |
| 2.2 | 3.67 ± 0.56 | 1.94 ± 0.26 | 1.89 ± 0.34 |
| 2.4 | 3.73 ± 0.60 | 1.93 ± 0.26 | 1.92 ± 0.38 |
| 2.6 | 3.75 ± 0.63 | 1.86 ± 0.28 | 1.94 ± 0.40 |
| 2.8 | 3.80 ± 0.67 | 1.83 ± 0.28 | 1.93 ± 0.40 |
| 3.0 | 3.88 ± 0.70 | 1.78 ± 0.31 | 1.86 ± 0.41 |
| 3.2 | 3.98 ± 0.71 | 1.73 ± 0.33 | 1.75 ± 0.41 |
| 3.4 | 4.09 ± 0.73 | 1.66 ± 0.33 | 1.70 ± 0.41 |
| 3.6 | 4.16 ± 0.75 | 1.66 ± 0.32 | 1.68 ± 0.39 |
| 3.8 | 4.15 ± 0.78 | 1.71 ± 0.32 | 1.69 ± 0.38 |
| 4.0 | 4.17 ± 0.80 | 1.73 ± 0.32 | 1.71 ± 0.37 |

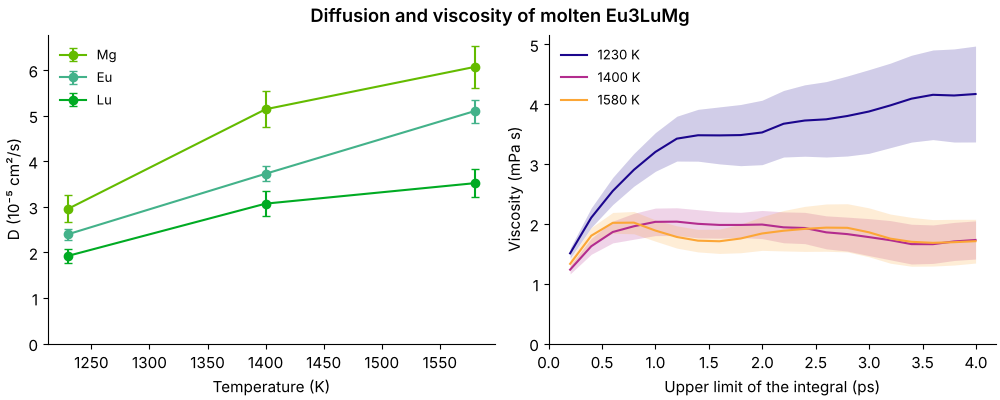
Each element's diffusion coefficient in molten Eu3LuMg against temperature (left), and the Green–Kubo integral of its shear stress with its standard error (right). Its noise grows with the limit, so a viscosity is read from the first stretch that rises by under 15%, if there is one, and leaves out any later drift.

Noise grows with the limit, so the value taken is the mean over the first stretch, from 0.6, 1, 1.4 or 2 ps to twice that, in which the integral rises by under 15%. Half that stretch's change is added to its error in quadrature. Failing such a stretch the last is used, and gives only a lower limit if the rise is larger than the error. At 1230 K it is 3.43 ± 0.47 mPa s, from 1 to 2 ps. At 1400 K it is 1.97 ± 0.23 mPa s, from 0.6 to 1.2 ps. At 1580 K it is 1.93 ± 0.22 mPa s, from 0.6 to 1.2 ps.
